# Piezoelectricity, polarisation and second harmonics: Ce3Sc5Al8O24, polymorph F1

The nominal charges in Ce3Sc5Al8O24 are Ce +3, Sc +3, Al +3 and O -2.

The state of this polymorph that was run is S1.

## Strained cells

The point group 1 has no inversion centre, so a strain can polarise the crystal. The relaxed cell was strained in each of the six ways, in both senses, with the atoms held at their fractional places. Each cell gave its polarisation as a Berry phase, its stress and its forces, in r²SCAN+rVV10 with a Hubbard U of 3.66 eV on Ce in our DFT code, on a mesh of 4×4×3 k-points. Shears are engineering strains, and a positive stress is a tension. The phases are along the cell's three vectors, in cycles, and only their changes mean anything. For each cell our DFT code printed the axis, the mesh, and the electronic, ionic and total phases, and returned the stress in GPa, as xx, yy, zz, yz, xz and xy, and the forces in eV/Å:

```
strain xx +1%
b1 4×4×3 0.45779811 130.72626419 131.18406230
b2 4×4×3 -0.38585718 135.29127464 134.90541746
b3 4×4×3 0.73566473 129.34357464 130.07923937
stress 3.1157 1.0367 1.0020 0.0477 0.0669 0.0427
O1 0.03643 -0.00883 -0.04638
O2 0.03814 0.01283 0.08339
O3 -0.03696 0.02700 -0.11036
O4 -0.05386 -0.08130 0.02895
O5 0.04979 -0.01339 0.01744
O6 -0.02116 -0.07135 0.02280
O7 0.02262 0.08383 -0.03065
O8 -0.04889 0.00408 -0.00649
O9 0.05446 0.05394 -0.02310
O10 0.03531 -0.03019 0.12827
O11 -0.10677 0.01304 -0.04401
O12 -0.03220 0.02125 0.05000
O13 0.02825 -0.01281 -0.04045
O14 0.03623 0.00172 0.06738
O15 -0.01448 0.03531 -0.12785
O16 -0.05109 -0.07709 0.02340
O17 0.04981 -0.01364 0.01051
O18 -0.01414 -0.06584 0.02985
O19 0.01934 0.06697 -0.02999
O20 -0.04918 0.01260 -0.01012
O21 0.06098 0.08553 -0.03229
O22 0.02146 -0.03205 0.11505
O23 -0.03279 -0.00385 -0.06404
O24 -0.04821 0.00561 0.03285
Al1 -0.06125 0.10907 -0.04725
Al2 -0.07420 0.06419 -0.11260
Al3 0.05979 -0.07624 0.13249
Al4 0.01125 -0.11259 0.01387
Al5 -0.03181 0.10280 -0.02319
Al6 -0.09667 0.07089 -0.13794
Al7 0.05235 -0.05051 0.12026
Al8 0.03205 -0.11311 0.01885
Sc1 -0.05178 0.01219 0.01898
Sc2 0.10157 -0.00209 -0.02125
Sc3 0.08524 -0.05619 -0.00877
Sc4 -0.08350 -0.00152 0.03115
Sc5 0.06965 -0.00617 -0.01999
Ce1 0.05056 0.05104 -0.01338
Ce2 0.01604 0.04692 0.00232
Ce3 -0.02235 -0.05206 0.00233

strain xx -1%
b1 4×4×3 0.45975969 130.72626419 131.18602388
b2 4×4×3 -0.38652327 135.29127464 134.90475137
b3 4×4×3 0.73481732 129.34357464 130.07839195
stress -3.3456 -1.0948 -1.0642 -0.0531 -0.0661 -0.0296
O1 -0.03651 0.01034 0.04834
O2 -0.03247 -0.01627 -0.08938
O3 0.03233 -0.02297 0.12268
O4 0.05086 0.09015 -0.03061
O5 -0.05004 0.01430 -0.01954
O6 0.01453 0.08029 -0.02493
O7 -0.01603 -0.09427 0.03289
O8 0.04980 -0.00215 0.00835
O9 -0.04953 -0.06328 0.02577
O10 -0.03040 0.02800 -0.14222
O11 0.10439 -0.01158 0.04876
O12 0.03241 -0.02487 -0.05304
O13 -0.02762 0.01525 0.04617
O14 -0.03113 -0.00422 -0.07154
O15 0.00669 -0.03278 0.14248
O16 0.04602 0.08556 -0.02689
O17 -0.05027 0.01177 -0.01044
O18 0.00778 0.07510 -0.02848
O19 -0.01283 -0.07620 0.02941
O20 0.04974 -0.01193 0.00804
O21 -0.05814 -0.09458 0.03460
O22 -0.01446 0.03026 -0.12883
O23 0.02841 0.00612 0.06806
O24 0.04976 -0.00641 -0.03719
Al1 0.06180 -0.11762 0.04720
Al2 0.08216 -0.07147 0.12709
Al3 -0.06616 0.08388 -0.14861
Al4 -0.00737 0.11888 -0.01594
Al5 0.03071 -0.10928 0.02784
Al6 0.10737 -0.07713 0.14920
Al7 -0.05843 0.05775 -0.12885
Al8 -0.03068 0.12072 -0.02116
Sc1 0.05508 -0.01334 -0.01860
Sc2 -0.11033 0.00225 0.02185
Sc3 -0.09462 0.05890 0.00566
Sc4 0.09202 0.00288 -0.03624
Sc5 -0.07755 0.00710 0.02487
Ce1 -0.05195 -0.05452 0.01503
Ce2 -0.01708 -0.05008 0.00198
Ce3 0.02178 0.05541 -0.00378

strain yy +1%
b1 4×4×3 0.45935398 130.72626419 131.18561817
b2 4×4×3 -0.38653411 135.29127464 134.90474053
b3 4×4×3 0.73516994 129.34357464 130.07874458
stress 1.0357 3.4380 1.0371 0.0691 -0.0387 -0.0606
O1 -0.05118 0.16537 0.01164
O2 -0.00784 0.03151 0.02841
O3 0.01796 0.06892 0.00157
O4 -0.05072 -0.00854 0.03751
O5 0.09920 -0.11954 0.05683
O6 -0.04731 -0.00099 0.04168
O7 0.05591 -0.00601 -0.04431
O8 -0.09226 0.11799 -0.06027
O9 0.02879 0.00720 -0.03021
O10 -0.01660 -0.07422 -0.01827
O11 -0.00652 0.00353 -0.02274
O12 0.04033 -0.13989 -0.01317
O13 -0.04670 0.14401 0.00984
O14 0.00240 -0.00039 0.02331
O15 0.01479 0.07564 0.01516
O16 -0.04924 -0.01934 0.03854
O17 0.09996 -0.12391 0.04920
O18 -0.04915 0.00241 0.05072
O19 0.05964 0.01826 -0.03999
O20 -0.10415 0.13070 -0.04412
O21 0.04988 0.01749 -0.03838
O22 -0.01598 -0.08752 -0.01257
O23 0.00123 0.00492 -0.02632
O24 0.05441 -0.18562 -0.01392
Al1 0.10320 -0.11268 0.02868
Al2 0.11150 -0.07682 -0.06518
Al3 -0.10358 0.08482 0.05473
Al4 -0.08245 0.15460 -0.04019
Al5 0.11006 -0.14218 0.02522
Al6 0.10569 -0.08035 -0.05684
Al7 -0.13836 0.11757 0.04673
Al8 -0.11078 0.12513 -0.03012
Sc1 -0.01019 0.01495 -0.03383
Sc2 0.02024 -0.02347 0.03052
Sc3 0.05577 -0.09184 0.01756
Sc4 -0.01542 0.02402 -0.01308
Sc5 0.01147 -0.03645 0.01788
Ce1 -0.04440 0.01803 -0.00178
Ce2 -0.04396 0.02159 0.02300
Ce3 0.04438 -0.01891 -0.00343

strain yy -1%
b1 4×4×3 0.45818769 130.72626419 131.18445188
b2 4×4×3 -0.38577063 135.29127464 134.90550401
b3 4×4×3 0.73535801 129.34357464 130.07893264
stress -1.0956 -3.6628 -1.1120 -0.0898 0.0384 0.0662
O1 0.05768 -0.18850 -0.01677
O2 0.00861 -0.03365 -0.02724
O3 -0.01979 -0.07842 -0.00630
O4 0.05384 0.00451 -0.04121
O5 -0.10807 0.13713 -0.06629
O6 0.04982 -0.00320 -0.04814
O7 -0.05784 0.01134 0.04964
O8 0.10129 -0.13496 0.07023
O9 -0.02956 -0.00205 0.03407
O10 0.01574 0.08366 0.02406
O11 0.00607 -0.00732 0.02469
O12 -0.04539 0.15985 0.01897
O13 0.05245 -0.16529 -0.01143
O14 -0.00237 0.00507 -0.02302
O15 -0.01441 -0.08386 -0.01975
O16 0.05015 0.01523 -0.04424
O17 -0.10985 0.13804 -0.05754
O18 0.05171 -0.00571 -0.05193
O19 -0.06283 -0.01512 0.04277
O20 0.11435 -0.14812 0.04962
O21 -0.05252 -0.01297 0.04247
O22 0.01619 0.09764 0.01638
O23 -0.00018 -0.01039 0.02505
O24 -0.06097 0.20975 0.01431
Al1 -0.11439 0.13168 -0.03720
Al2 -0.12299 0.09373 0.07204
Al3 0.11345 -0.10264 -0.06246
Al4 0.09219 -0.17580 0.04661
Al5 -0.12253 0.16195 -0.02750
Al6 -0.11704 0.09775 0.05943
Al7 0.15303 -0.13454 -0.04720
Al8 0.12266 -0.14281 0.03565
Sc1 0.00959 -0.01567 0.03705
Sc2 -0.01887 0.02361 -0.03358
Sc3 -0.05851 0.09908 -0.01887
Sc4 0.01569 -0.02550 0.01116
Sc5 -0.01209 0.03861 -0.01573
Ce1 0.04703 -0.01857 -0.00247
Ce2 0.04550 -0.02131 -0.02186
Ce3 -0.04678 0.01773 0.00654

strain zz +1%
b1 4×4×3 0.45922431 130.72626419 131.18548850
b2 4×4×3 -0.38626149 135.29127464 134.90501315
b3 4×4×3 0.73487949 129.34357464 130.07845413
stress 1.0046 1.0412 3.3498 0.1438 0.1119 0.0030
O1 0.05632 -0.02155 -0.13337
O2 0.12502 -0.00846 -0.10715
O3 -0.02843 0.01753 -0.04131
O4 0.02164 0.06448 -0.00952
O5 0.06031 0.06841 -0.05167
O6 0.00056 0.03739 -0.00643
O7 -0.00506 -0.04499 0.00583
O8 -0.03711 -0.04499 0.05303
O9 -0.02695 -0.04526 0.00976
O10 0.03047 -0.01587 0.05987
O11 -0.12776 -0.00131 0.10551
O12 -0.03322 0.04450 0.06093
O13 0.03703 -0.04827 -0.06731
O14 0.08123 -0.00126 -0.10144
O15 -0.03800 0.01132 -0.08856
O16 0.01482 0.05118 0.00062
O17 0.05894 0.05265 -0.05109
O18 0.00618 0.02218 -0.00133
O19 0.00061 -0.03705 0.00869
O20 -0.06391 -0.06098 0.05924
O21 -0.01896 -0.05674 0.01652
O22 0.04289 -0.02106 0.07275
O23 -0.09279 -0.00097 0.08398
O24 -0.06093 0.06020 0.06264
Al1 -0.11943 -0.01146 -0.04451
Al2 -0.09493 0.00198 0.21425
Al3 0.08492 0.02657 -0.17484
Al4 0.12733 0.01350 -0.01777
Al5 -0.08840 -0.01461 -0.00497
Al6 -0.06419 -0.02597 0.16864
Al7 0.06474 0.02532 -0.16678
Al8 0.09303 0.02062 -0.00140
Sc1 0.00622 0.04055 -0.07029
Sc2 -0.00466 -0.05191 0.06875
Sc3 0.04230 -0.00854 0.10188
Sc4 0.00682 0.03232 -0.05464
Sc5 -0.00671 -0.04787 0.08383
Ce1 -0.03577 -0.02636 -0.06765
Ce2 -0.05695 -0.02014 -0.03226
Ce3 0.04282 0.02491 0.05755

strain zz -1%
b1 4×4×3 0.45830203 130.72626419 131.18456622
b2 4×4×3 -0.38608950 135.29127464 134.90518514
b3 4×4×3 0.73565063 129.34357464 130.07922527
stress -1.0607 -1.1084 -3.5846 -0.1396 -0.1268 -0.0099
O1 -0.05941 0.02517 0.13341
O2 -0.13931 0.00828 0.12714
O3 0.03074 -0.01906 0.04025
O4 -0.02137 -0.07155 0.01614
O5 -0.06372 -0.07608 0.05959
O6 0.00093 -0.04315 0.00972
O7 0.00402 0.05140 -0.00989
O8 0.03898 0.05295 -0.06164
O9 0.02786 0.05070 -0.01413
O10 -0.03422 0.01822 -0.05916
O11 0.13973 0.00359 -0.12268
O12 0.03417 -0.05150 -0.05623
O13 -0.03763 0.05471 0.06639
O14 -0.09121 -0.00109 0.12065
O15 0.04203 -0.01242 0.09010
O16 -0.01634 -0.05764 0.00385
O17 -0.06308 -0.06236 0.05955
O18 -0.00513 -0.02655 0.01070
O19 -0.00232 0.04262 -0.01505
O20 0.06819 0.06938 -0.07113
O21 0.01872 0.06343 -0.02307
O22 -0.04719 0.02274 -0.07492
O23 0.10430 0.00223 -0.10393
O24 0.06368 -0.06683 -0.06198
Al1 0.13032 0.01063 0.04715
Al2 0.10534 -0.00731 -0.24016
Al3 -0.09469 -0.02468 0.19911
Al4 -0.13832 -0.01448 0.01510
Al5 0.09757 0.01549 0.01268
Al6 0.07059 0.02405 -0.19926
Al7 -0.07133 -0.02087 0.19659
Al8 -0.10176 -0.02170 -0.00365
Sc1 -0.00871 -0.04354 0.07631
Sc2 0.00788 0.05537 -0.07461
Sc3 -0.04648 0.01024 -0.10997
Sc4 -0.00815 -0.03404 0.05715
Sc5 0.00804 0.05180 -0.08478
Ce1 0.04278 0.02525 0.06603
Ce2 0.06387 0.02079 0.03572
Ce3 -0.04934 -0.02421 -0.05707

strain yz +2%
b1 4×4×3 0.45909368 130.72626419 131.18535787
b2 4×4×3 -0.38662152 135.29127464 134.90465311
b3 4×4×3 0.73611873 129.34357464 130.07969337
stress 0.0689 0.0792 0.2162 2.3288 0.0222 -0.0898
O1 0.07458 -0.03235 -0.02518
O2 0.03820 0.01351 -0.01540
O3 0.02666 0.01374 0.03773
O4 0.08927 0.05145 0.10550
O5 -0.05342 0.10955 0.06179
O6 0.07855 0.10453 0.03146
O7 -0.06858 -0.11140 -0.05215
O8 0.06162 -0.09734 -0.04070
O9 -0.08229 -0.04426 -0.06578
O10 -0.05428 -0.02929 -0.03941
O11 -0.05186 -0.01699 -0.00534
O12 -0.08122 0.02412 0.07976
O13 0.07694 -0.02916 -0.07728
O14 0.04178 0.01787 -0.00419
O15 0.04671 0.01038 0.03501
O16 0.09348 0.06148 0.07482
O17 -0.08196 0.11040 0.04939
O18 0.06742 0.11837 0.01353
O19 -0.06655 -0.10394 -0.03945
O20 0.06505 -0.08226 -0.06247
O21 -0.09285 -0.06471 -0.08781
O22 -0.04802 -0.01145 -0.04985
O23 -0.03958 -0.01053 -0.00114
O24 -0.11363 0.03690 0.10014
Al1 -0.18989 0.09099 -0.01279
Al2 -0.08731 -0.09318 0.03072
Al3 0.07286 0.08249 0.03070
Al4 0.22723 -0.12387 0.02222
Al5 -0.21656 0.08723 -0.02021
Al6 -0.09881 -0.09133 -0.03812
Al7 0.09019 0.04306 0.03576
Al8 0.22338 -0.10996 0.02984
Sc1 -0.06437 -0.03792 0.05935
Sc2 0.06255 0.03651 -0.07224
Sc3 0.03497 -0.03225 -0.04764
Sc4 -0.04463 0.00498 0.03650
Sc5 0.05247 0.02469 -0.04902
Ce1 0.00780 0.06225 -0.02562
Ce2 0.01264 0.08633 -0.01617
Ce3 -0.00850 -0.06867 0.01377

strain yz -2%
b1 4×4×3 0.45833171 130.72626419 131.18459590
b2 4×4×3 -0.38569525 135.29127464 134.90557939
b3 4×4×3 0.73435566 129.34357464 130.07793030
stress -0.1331 -0.2401 -0.3496 -2.3188 -0.0340 0.0859
O1 -0.07760 0.03681 0.02734
O2 -0.04161 -0.01083 0.01141
O3 -0.03142 -0.02511 -0.04402
O4 -0.08923 -0.06879 -0.10181
O5 0.04331 -0.11413 -0.05640
O6 -0.07754 -0.11954 -0.03623
O7 0.06815 0.12800 0.05731
O8 -0.05428 0.10711 0.03884
O9 0.08329 0.05865 0.06410
O10 0.05751 0.03715 0.04294
O11 0.05404 0.01406 0.01218
O12 0.08327 -0.02822 -0.08117
O13 -0.07911 0.03288 0.08161
O14 -0.04453 -0.01497 -0.00047
O15 -0.05108 -0.01675 -0.03683
O16 -0.09365 -0.07506 -0.07479
O17 0.07135 -0.11707 -0.04100
O18 -0.06531 -0.13288 -0.01531
O19 0.06498 0.11909 0.04150
O20 -0.05469 0.08955 0.05061
O21 0.09305 0.08086 0.08598
O22 0.05187 0.01997 0.05199
O23 0.04338 0.00810 0.00532
O24 0.11823 -0.04063 -0.10505
Al1 0.19234 -0.08902 0.00632
Al2 0.08508 0.09574 -0.02740
Al3 -0.06945 -0.08944 -0.03538
Al4 -0.22873 0.11263 -0.01496
Al5 0.21562 -0.07964 0.02054
Al6 0.09363 0.09638 0.03705
Al7 -0.08509 -0.04439 -0.03205
Al8 -0.22359 0.09992 -0.02590
Sc1 0.06010 0.03662 -0.04927
Sc2 -0.05805 -0.03407 0.06148
Sc3 -0.04183 0.04045 0.03649
Sc4 0.04279 -0.00610 -0.03344
Sc5 -0.04928 -0.01995 0.04402
Ce1 -0.00044 -0.06837 0.03062
Ce2 -0.00643 -0.09302 0.02290
Ce3 0.00098 0.07397 -0.01907

strain xz +2%
b1 4×4×3 0.46009181 130.72626419 131.18635600
b2 4×4×3 -0.38648028 135.29127464 134.90479436
b3 4×4×3 0.73586086 129.34357464 130.07943550
stress 0.0838 -0.1055 0.1868 0.0197 2.1989 0.1477
O1 -0.15413 0.07452 0.16670
O2 0.11668 0.04637 0.34143
O3 -0.25832 0.04525 -0.09099
O4 0.04376 0.07847 -0.00617
O5 0.04688 -0.04359 0.11628
O6 0.04845 0.06017 -0.00621
O7 -0.06213 -0.05578 -0.00312
O8 -0.04152 0.05939 -0.08348
O9 -0.04663 -0.07248 -0.01648
O10 0.28105 -0.03860 0.10557
O11 -0.03008 -0.05634 -0.32483
O12 0.17322 -0.08783 -0.11474
O13 -0.15942 0.08191 0.12359
O14 0.08586 0.03107 0.23979
O15 -0.28995 0.03625 -0.11648
O16 0.04369 0.08446 -0.01545
O17 0.03531 -0.06523 0.11014
O18 0.04989 0.06143 0.00010
O19 -0.05028 -0.04966 0.00936
O20 -0.02661 0.05055 -0.12870
O21 -0.05310 -0.08359 0.01151
O22 0.27295 -0.03794 0.11839
O23 -0.08552 -0.02928 -0.26205
O24 0.14084 -0.12301 -0.17987
Al1 -0.03424 -0.20795 -0.25331
Al2 -0.19559 -0.07641 -0.24391
Al3 0.23475 0.06825 0.21322
Al4 -0.02687 0.24378 0.25212
Al5 -0.00091 -0.22567 -0.18823
Al6 -0.24560 -0.08139 -0.18130
Al7 0.20549 0.07311 0.17606
Al8 -0.01673 0.23214 0.19232
Sc1 0.02940 -0.02055 -0.00431
Sc2 -0.02262 0.00238 0.00831
Sc3 0.02785 0.01968 0.08237
Sc4 0.04636 -0.00524 0.00819
Sc5 -0.04420 0.01216 0.00927
Ce1 -0.03706 -0.00114 -0.04894
Ce2 -0.02580 -0.00250 -0.07368
Ce3 0.02493 0.00281 0.05753

strain xz -2%
b1 4×4×3 0.45747187 130.72626419 131.18373606
b2 4×4×3 -0.38589530 135.29127464 134.90537934
b3 4×4×3 0.73464046 129.34357464 130.07821510
stress -0.1835 0.0486 -0.2907 -0.0360 -2.2074 -0.1477
O1 0.14107 -0.06665 -0.15157
O2 -0.13130 -0.05121 -0.35669
O3 0.27868 -0.04353 0.10486
O4 -0.04260 -0.07805 0.00835
O5 -0.04984 0.04193 -0.12505
O6 -0.04943 -0.05957 0.00558
O7 0.06317 0.05597 0.00329
O8 0.04309 -0.05719 0.08997
O9 0.04695 0.07163 0.01421
O10 -0.30263 0.04058 -0.11730
O11 0.04515 0.06150 0.33944
O12 -0.16160 0.07739 0.10220
O13 0.14828 -0.07209 -0.10718
O14 -0.09389 -0.03592 -0.25377
O15 0.31242 -0.03709 0.13221
O16 -0.04293 -0.08293 0.01539
O17 -0.03887 0.06151 -0.11786
O18 -0.05121 -0.06002 0.00245
O19 0.05184 0.04972 -0.01158
O20 0.03004 -0.04820 0.13385
O21 0.05133 0.08372 -0.01402
O22 -0.29397 0.04064 -0.13422
O23 0.09625 0.03465 0.27520
O24 -0.12267 0.11478 0.16472
Al1 0.06132 0.20157 0.25796
Al2 0.22010 0.07263 0.25236
Al3 -0.26014 -0.06628 -0.22449
Al4 0.00167 -0.23918 -0.25338
Al5 0.02248 0.22054 0.19106
Al6 0.26706 0.07804 0.18646
Al7 -0.22736 -0.07138 -0.18079
Al8 -0.00639 -0.22820 -0.19461
Sc1 -0.03096 0.02330 0.00755
Sc2 0.02628 -0.00639 -0.01123
Sc3 -0.03100 -0.02005 -0.08926
Sc4 -0.04725 0.00926 -0.00993
Sc5 0.04581 -0.01543 -0.00695
Ce1 0.03001 -0.00005 0.05096
Ce2 0.01988 0.00265 0.08235
Ce3 -0.01880 -0.00264 -0.06048

strain xy +2%
b1 4×4×3 0.45897508 130.72626419 131.18523927
b2 4×4×3 -0.38594620 135.29127464 134.90532843
b3 4×4×3 0.73501256 129.34357464 130.07858720
stress 0.0244 -0.1822 -0.0167 -0.0983 0.1521 2.2648
O1 0.00329 -0.06946 0.06487
O2 0.04224 0.03884 0.02774
O3 0.00297 0.02254 0.02472
O4 -0.16027 -0.12397 0.07843
O5 -0.04847 0.20224 -0.03842
O6 -0.19015 -0.10037 0.05926
O7 0.20761 0.11134 -0.05629
O8 0.01763 -0.17445 0.05193
O9 0.11650 0.08076 -0.07260
O10 -0.00274 0.01520 -0.04024
O11 0.00739 -0.06386 -0.04990
O12 0.00500 0.04612 -0.07048
O13 0.00670 -0.06434 0.06660
O14 0.01466 0.06195 0.02220
O15 0.01998 -0.00467 0.03649
O16 -0.15869 -0.12694 0.08371
O17 -0.04630 0.21396 -0.06261
O18 -0.16639 -0.10394 0.05898
O19 0.19135 0.12428 -0.05468
O20 0.04909 -0.21707 0.03941
O21 0.17356 0.12580 -0.07706
O22 -0.02008 0.00093 -0.03649
O23 -0.02322 -0.05651 -0.02243
O24 -0.02412 0.08483 -0.09859
Al1 0.23418 0.17397 -0.18245
Al2 0.13731 0.22845 -0.08168
Al3 -0.14585 -0.21360 0.06990
Al4 -0.21037 -0.13354 0.21862
Al5 0.21044 0.18793 -0.20416
Al6 0.14881 0.22112 -0.08134
Al7 -0.09965 -0.29931 0.07272
Al8 -0.23455 -0.19535 0.21528
Sc1 0.01974 0.00978 -0.03713
Sc2 -0.04402 -0.00469 0.02837
Sc3 -0.05200 0.07469 0.04378
Sc4 0.01966 0.01447 -0.03076
Sc5 -0.03934 -0.00586 0.02994
Ce1 0.03765 -0.08494 -0.00293
Ce2 0.03742 -0.06723 -0.00050
Ce3 -0.03694 0.07087 0.00780

strain xy -2%
b1 4×4×3 0.45849694 130.72626419 131.18476113
b2 4×4×3 -0.38643044 135.29127464 134.90484420
b3 4×4×3 0.73545580 129.34357464 130.07903043
stress -0.1239 0.0707 -0.0419 0.0786 -0.1429 -2.2668
O1 -0.00155 0.06366 -0.06298
O2 -0.04178 -0.03756 -0.03237
O3 -0.00795 -0.02363 -0.02409
O4 0.17836 0.14357 -0.08497
O5 0.04716 -0.19337 0.03285
O6 0.20631 0.11973 -0.07006
O7 -0.22463 -0.12896 0.06681
O8 -0.01717 0.17118 -0.04655
O9 -0.13227 -0.09828 0.07884
O10 0.00504 -0.01174 0.04082
O11 -0.00896 0.06303 0.05550
O12 -0.00712 -0.04360 0.06752
O13 -0.00411 0.06156 -0.06057
O14 -0.01304 -0.06115 -0.02758
O15 -0.02226 0.00131 -0.03597
O16 0.17415 0.14646 -0.09319
O17 0.04348 -0.20776 0.05800
O18 0.18236 0.12355 -0.06738
O19 -0.20817 -0.14481 0.06263
O20 -0.04728 0.20995 -0.03804
O21 -0.19215 -0.14603 0.08441
O22 0.02302 0.00155 0.03428
O23 0.02247 0.05525 0.02629
O24 0.02145 -0.07766 0.09222
Al1 -0.25018 -0.19339 0.17876
Al2 -0.15842 -0.23696 0.09338
Al3 0.16919 0.22189 -0.08218
Al4 0.22748 0.14383 -0.21530
Al5 -0.22885 -0.20082 0.20697
Al6 -0.16967 -0.22994 0.09005
Al7 0.12393 0.30783 -0.07939
Al8 0.25343 0.21055 -0.21308
Sc1 -0.02047 -0.00922 0.03822
Sc2 0.04750 0.00142 -0.02981
Sc3 0.04608 -0.07187 -0.04569
Sc4 -0.02242 -0.01206 0.02821
Sc5 0.04091 0.00604 -0.02592
Ce1 -0.03272 0.07903 0.00201
Ce2 -0.03326 0.06581 0.00606
Ce3 0.03216 -0.06840 -0.00871
```

A change of one cycle is a polarisation of one electron's charge times that vector over the volume. For the strain xx the phases change by -0.00196, 0.00067, 0.00085 over 2%. Multiplying by the unstrained vectors, dividing by 479.97 Å³ and by the strain, and taking 1 e/Å² as 16.022 C/m² gives -0.025, 0.006, 0.013 C/m² along x, y and z. Here and below a 3×6 matrix has the polarisation along x, y and z as rows and the strains xx, yy, zz, yz, xz and xy as columns. With the atoms held, and averaged over the symmetry, the piezoelectric tensor e in C/m² is:

```
-0.025   0.014   0.013   0.002   0.013   0.003
 0.006  -0.009   0.000  -0.009  -0.006   0.004
 0.013  -0.003  -0.012   0.013   0.009  -0.003
```

Real atoms don't stay put. The strain's forces on them, Λ, shift them by Φ⁻¹Λ, where Φ is the force constants, and the Born charges turn those shifts into a polarisation. The shifts, in Å for a strain of 1, are the following for one atom of each site, along x, y and z:

| Site | xx | yy | zz | yz | xz | xy |
| --- | --- | --- | --- | --- | --- | --- |
| O1 | -0.03 0.64 0.76 | 0.01 1.32 0.72 | -0.21 0.14 -2.86 | 0.15 -0.18 -0.19 | -0.06 -0.34 1.39 | 0.41 -0.32 -0.31 |
| O2 | -0.55 3.10 -0.11 | -0.97 4.46 -0.62 | 1.68 -1.57 0.39 | -0.08 0.09 -0.48 | 0.45 0.79 0.75 | 1.15 -0.96 0.13 |
| O3 | 0.65 0.35 -1.28 | 0.17 1.14 -0.41 | -0.86 0.99 -0.61 | 0.33 -0.34 0.48 | -1.22 0.99 -0.24 | -0.58 0.64 0.19 |
| O4 | 0.07 -0.32 0.42 | -0.28 0.26 0.36 | 0.12 0.30 0.06 | 0.14 0.06 0.63 | -0.01 0.56 0.12 | 0.25 0.01 0.24 |
| O5 | 0.95 -0.43 -0.52 | 1.12 -0.64 -0.21 | -0.23 0.81 -0.05 | -0.02 0.20 0.30 | 0.08 0.54 1.21 | -0.55 0.92 0.95 |
| O6 | 0.17 -0.81 -0.35 | -0.10 0.28 -0.01 | -0.57 0.23 0.25 | 0.11 0.10 0.18 | 0.06 -0.21 0.28 | -0.60 0.21 0.10 |
| O7 | -0.44 0.54 0.26 | 0.59 -0.45 -0.37 | 0.29 0.01 0.01 | -0.13 -0.31 -0.14 | 0.07 0.30 -0.69 | 0.57 0.03 -0.11 |
| O8 | -1.50 0.41 -0.58 | -1.55 0.57 -1.00 | 0.38 -0.42 1.27 | 0.36 -0.21 -0.65 | -0.10 0.13 0.12 | 0.25 -0.61 0.39 |
| O9 | 0.63 -0.24 -0.34 | 0.47 -0.41 0.13 | -0.02 -0.07 0.24 | 0.02 -0.21 -0.61 | 0.08 -0.22 0.02 | -0.37 0.18 -0.18 |
| O10 | 0.02 -0.05 1.00 | 0.49 -1.31 -0.52 | 0.49 -0.76 1.34 | -0.21 -0.09 -0.84 | 0.54 -0.10 0.81 | 0.25 -0.15 -0.17 |
| O11 | -2.36 1.04 0.18 | -0.23 0.07 -0.02 | -2.02 0.64 -0.29 | -0.78 0.67 0.84 | 1.54 -1.41 -1.51 | 0.48 -1.12 -0.28 |
| O12 | 0.48 -0.16 0.86 | -0.23 -0.85 0.08 | -0.20 0.73 0.08 | 0.01 0.26 0.96 | 0.28 -0.20 -1.12 | -0.61 0.10 -0.58 |
| O13 | -0.11 0.69 0.28 | 0.51 0.79 0.62 | 0.49 -0.93 -0.41 | -0.10 -0.06 -0.57 | -0.07 -0.04 0.72 | 0.71 -0.22 -0.03 |
| O14 | -0.28 0.96 0.17 | -0.52 0.67 0.10 | 1.46 -0.97 -0.55 | -0.03 0.18 -0.65 | 0.22 0.32 0.76 | 0.57 0.33 -0.31 |
| O15 | 0.39 0.29 -1.54 | 0.63 1.91 -0.36 | -0.13 0.30 -2.01 | 0.07 0.04 0.59 | -0.44 -0.16 -0.53 | -0.02 0.18 0.12 |
| O16 | -0.40 -0.37 -0.02 | -0.73 -0.03 -0.02 | 0.24 0.19 0.00 | 0.10 0.15 0.46 | -0.18 0.21 0.40 | 0.18 -0.12 0.48 |
| O17 | 1.75 -0.34 0.35 | 1.58 -0.58 0.21 | 0.53 0.53 0.01 | -0.26 0.44 0.65 | 0.05 -0.01 0.28 | -0.17 0.80 0.23 |
| O18 | 0.85 -0.74 -0.11 | 0.16 0.01 0.85 | 0.20 -0.41 0.28 | 0.02 0.33 -0.11 | 0.31 -0.06 0.53 | -0.20 0.20 0.11 |
| O19 | -0.23 0.17 -0.10 | 0.02 -0.67 -0.64 | 0.05 0.36 0.02 | 0.00 -0.41 -0.26 | -0.29 0.22 -0.21 | 0.22 0.03 0.07 |
| O20 | -2.12 0.18 0.13 | -1.75 0.68 0.23 | -1.60 -0.71 0.45 | 0.03 -0.23 -0.49 | -0.73 -0.69 -0.56 | 0.01 -1.00 -0.48 |
| O21 | 0.06 0.26 -0.34 | 0.55 -0.02 -0.23 | 0.10 -0.11 0.37 | -0.23 -0.12 -0.61 | 0.23 -0.43 0.11 | -0.04 0.05 -0.09 |
| O22 | -0.40 -0.55 0.83 | -0.25 -1.77 -0.38 | -0.32 0.12 1.95 | 0.03 -0.02 -0.70 | 0.46 -0.33 0.74 | -0.21 -0.18 0.36 |
| O23 | 0.24 -0.85 0.21 | 0.33 -0.59 0.20 | -0.82 0.46 -0.09 | -0.09 0.16 0.59 | 0.02 -0.47 -0.92 | -0.38 -0.44 -0.03 |
| O24 | -1.09 -1.15 -0.74 | -1.52 -1.78 -0.38 | -2.22 0.60 -1.61 | 0.23 -0.05 0.92 | -2.09 -0.11 -2.71 | -1.39 0.26 -0.84 |
| Al1 | -0.82 1.07 -0.02 | -0.31 0.33 -0.21 | 0.47 -0.50 0.18 | -0.41 -0.01 -0.38 | 0.21 0.03 0.12 | 1.30 -0.10 -0.19 |
| Al2 | -0.65 0.65 0.08 | -0.01 0.37 -0.09 | 0.01 -0.55 1.01 | -0.16 -0.25 -0.34 | -0.15 -0.36 0.36 | 0.41 0.07 -0.37 |
| Al3 | -0.27 -0.25 0.45 | -0.09 0.30 0.26 | -0.41 0.78 -1.25 | -0.12 0.39 0.82 | 0.76 -0.07 -1.02 | -0.05 -0.30 -0.04 |
| Al4 | 0.56 -0.58 -0.32 | 0.06 0.09 -0.06 | -0.15 0.52 -0.68 | 0.53 0.04 0.55 | 0.05 0.20 -0.28 | -1.03 0.01 0.29 |
| Al5 | -0.84 0.75 0.18 | -0.55 0.18 0.35 | 0.15 -0.37 -0.71 | -0.44 -0.02 -0.53 | -0.09 -0.43 0.36 | 0.91 -0.23 -0.47 |
| Al6 | -0.23 0.74 -0.10 | 0.40 -0.33 0.10 | 0.56 -1.11 0.78 | -0.25 -0.13 -0.76 | -0.03 -0.15 0.47 | 0.55 0.23 -0.44 |
| Al7 | 0.33 -0.65 0.37 | -0.54 -0.28 0.20 | -0.49 1.11 -1.19 | 0.25 0.01 0.65 | -0.23 0.48 -0.63 | -0.58 -0.11 0.12 |
| Al8 | 0.62 -0.81 0.43 | 0.29 -0.04 0.14 | 0.10 0.31 -0.01 | 0.22 0.15 0.61 | 0.10 -0.02 -0.27 | -0.84 0.01 0.19 |
| Sc1 | -0.07 -0.89 -0.43 | 0.05 -0.35 -0.36 | -0.54 0.15 -0.19 | 0.04 -0.37 -0.03 | -0.57 0.12 -0.01 | -0.45 0.39 0.02 |
| Sc2 | 1.05 -0.41 0.58 | 0.96 -0.51 0.49 | 0.70 -0.60 0.66 | 0.07 0.06 -0.04 | 0.04 0.05 0.01 | 0.07 0.09 -0.02 |
| Sc3 | 4.25 -1.14 -0.53 | 1.65 -2.35 0.65 | 1.96 -1.20 2.84 | 1.28 -0.17 -0.60 | 0.11 0.37 1.09 | -1.38 1.09 0.42 |
| Sc4 | -0.52 0.03 -0.16 | 0.13 0.69 -0.35 | 0.28 0.10 0.56 | -0.20 -0.02 -0.16 | 0.22 -0.09 0.39 | 0.14 -0.06 0.25 |
| Sc5 | 0.30 -0.29 -0.17 | 0.14 -0.65 -0.10 | -0.29 0.01 0.56 | 0.13 0.00 -0.15 | -0.07 -0.01 0.43 | -0.25 -0.01 0.39 |
| Ce1 | -0.01 -0.52 0.11 | -0.43 -0.37 0.16 | 0.44 0.42 -0.94 | -0.35 -0.14 -0.04 | 0.38 0.76 -0.22 | 1.05 -0.03 0.06 |
| Ce2 | -0.34 -0.35 0.40 | -0.69 -0.47 0.78 | 0.48 1.02 -0.43 | -0.36 0.08 -0.01 | 0.21 0.24 -0.78 | 0.84 -0.14 0.06 |
| Ce3 | -0.11 0.05 -0.29 | 0.45 0.29 -0.28 | -0.08 -0.56 0.57 | 0.12 -0.09 0.07 | -0.13 -0.40 0.19 | -0.63 0.25 -0.24 |

They add this to e, in C/m²:

```
 0.643   0.305   0.544   0.072   0.082  -0.047
-0.538  -0.573  -0.105  -0.094   0.169   0.247
 0.041   0.216   0.460  -0.101   0.096   0.068
```

So the whole tensor is:

```
 0.618   0.319   0.557   0.074   0.095  -0.044
-0.532  -0.583  -0.105  -0.103   0.163   0.251
 0.053   0.213   0.448  -0.087   0.105   0.064
```

Its largest entry has a size of 0.62 ± 0.02 C/m². Worked out again, it changes by 0.010 with every frequency raised by 0.14%, as the tests moved the first frozen mode, with its noise added in quadrature.

The same shifts lower the elastic constants by ΛᵀΦ⁻¹Λ/V, from a mean of 341.6 GPa for C₁₁, C₂₂ and C₃₃ with the atoms held to 238.4. At zero field, in GPa, they are:

```
229.7   80.0   78.1    1.0    3.3    8.8
 80.0  253.3  101.2   10.9  -10.6    3.5
 78.1  101.2  232.3   10.7    9.3   16.2
  1.0   10.9   10.7   87.1    3.5    1.9
  3.3  -10.6    9.3    3.5   56.5    7.0
  8.8    3.5   16.2    1.9    7.0   60.1
```

The response to a stress is d = e C⁻¹, in pC/N:

```
 2.16  -0.06   1.73   0.60   1.43  -1.69
-2.11  -1.85   0.74  -1.19   2.10   4.19
-0.59   0.38   1.92  -1.36   1.67   0.46
```

Over all directions, the largest longitudinal coefficient, the charge on two faces for a force across them, is 4.4 ± 0.2 pC/N, along (0.70, -0.70, -0.18). Worked out again, it changes by 0.12 with every frequency raised by 0.14%, as the tests moved the first frozen mode, with its noise added in quadrature. The strained cells' mesh, cutoff and step weren't tested, and aren't in these error bars. In Kelvin's form, which doubles the shear constants, the lowest eigenvalue of the elastic constants is 99.0 GPa.

The log of the vibrations tells of the spins and the U.

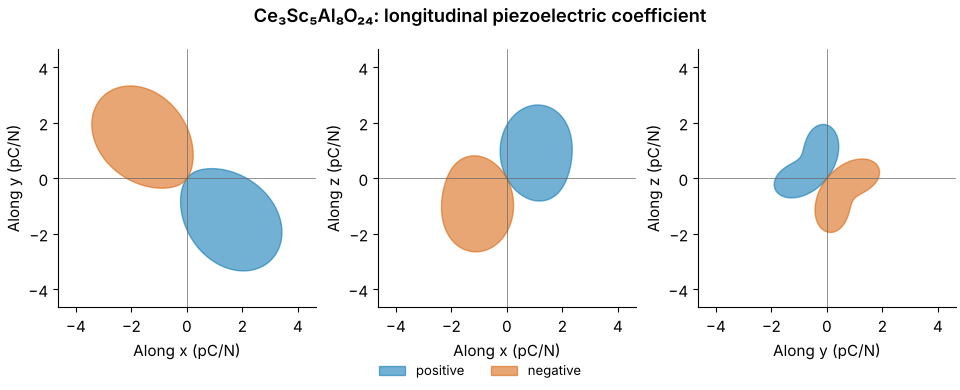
The longitudinal piezoelectric coefficient of polymorph F1 of Ce3Sc5Al8O24 in the three Cartesian planes. The distance from the centre is its size along that direction, and the colour its sign. A plane that looks empty has almost none.

## Polarisation

The point group 1 is polar. A polarisation has a meaning only against a non-polar reference, and the nearest centrosymmetric arrangement that was found in this cell needs an atom to move by 2.30 Å, so none is given.

## Second harmonics

The second-harmonic coefficients weren't calculated, since third-order perturbation theory was used only without spin.

The error bars are numerical, and rounded up. They leave out the functional's own error, which is usually the larger, and all effects of temperature.

```
Our DFT code, r²SCAN+rVV10+U with spin, the stress and forces of a strained cell: 40 atoms (P1 at rest), 4×4×3 k-points, 500 eV, 34 s (median of 12 runs) on one NVIDIA GB200 GPU
```

## Limits

All values are at 0 K, for a single domain.
